# Thermal conductivity of the lattice: Li18ScAlCrGa2FeP12, polymorph F1

The DFT runs are in VASP (r²SCAN+rVV10).

The nominal charges in Li18ScAlCrGa2FeP12 are Li +1, Sc +3, Al +3, Cr +3, Ga +3, Fe +3 and P -3.

The phonons here are calculated in the learned interatomic potential that was used for the structure search.

Phonons carry heat in two ways. Each mode travels as a particle until it is scattered, which gives κ = Σ c·v·v·τ/V from its heat capacity c, group velocity v and lifetime τ. Where branches lie closer together than their widths, heat also passes between them like a wave. That second part, the coherence, comes from the terms of the Green–Kubo formula that join two different branches at one wave vector, each weighted by a Lorentzian of their difference in frequency with the sum of their widths. It is negligible in simple crystals, but its share grows with temperature, and it can dominate in large or soft cells. Both need the modes' widths, and so the cubic part of the energy.

Polymorph F1's values are those of ordering F1-1 (C2, 36 atoms) alone. It stands for 100% of the weight at 300 K, which is its own and that of any other orderings that weren't calculated and are assigned to it. It is periodic, so disorder among the sites isn't included.

## Polymorph F1

The structure (36 atoms in the primitive cell) is at rest in the potential, and its harmonic constants come from a supercell of 2520 atoms.

### How anharmonic it is

Six supercells were drawn at each temperature from the harmonic phonons' own distribution of displacements, with zero-point motion and without modes under 0.3 THz. The measure is the rms of the force that the harmonic constants miss, over the rms of the whole force. The test's supercell is smaller than the phonons', and has harmonic constants of its own. Perturbation theory is taken here to be rough where that passes 0.4.

| T (K) | All atoms | Li | Al | P | Sc | Cr | Fe | Ga |
| --- | --- | --- | --- | --- | --- | --- | --- | --- |
| 100 | 0.185 | 0.222 | 0.148 | 0.183 | 0.108 | 0.139 | 0.179 | 0.156 |
| 300 | 0.237 | 0.289 | 0.166 | 0.231 | 0.188 | 0.182 | 0.189 | 0.210 |
| 600 | 0.333 | 0.383 | 0.251 | 0.331 | 0.249 | 0.232 | 0.273 | 0.337 |

### Third-order force constants

Each atom of the primitive cell was moved by ±0.03 Å along each axis, together with each atom within 5.58 Å of it, in a supercell of 144 atoms. That took 56,664 supercells. From the force F on a third atom, Φ = −[F(+,+) − F(+,−) − F(−,+) + F(−,−)]/(4h²), where h is the step. The constants were kept for the 34,566 ordered sets of three atoms, the first in the primitive cell, that all lie within that range of one another. They should not depend on the order of the three, and averaging over the orders changed them by 0.94%. They should also sum to zero over any one atom, since moving the whole crystal costs nothing. The cut-off breaks that rule slightly, and restoring it changed them by 1.35%.

### Widths

A mode decays into two others, or merges with one, at a rate given by the golden rule, and its width is that rate over 2π. The sum runs over a mesh of 128 wave vectors, of which 52 are distinct, with tetrahedra for the conservation of energy. Natural isotopes add a width that doesn't depend on temperature. Widths here are full widths in THz, and a lifetime is τ = 1/(2π × width). These are the optical modes at Γ. The rule fails for a mode that is wider than its frequency, and overstates the isotopes' width in a flat branch. No separate long-range electric term is added to the phonons, so the splitting of longitudinal from transverse optical modes is missing at Γ and rough near it.

| Mode | THz | Width at 100 K | 300 K | 600 K | From isotopes | Lifetime at 300 K (ps) |
| --- | --- | --- | --- | --- | --- | --- |
| 4 | 2.90 | 0.0070 | 0.0501 | 0.1110 | 0.0001 | 3.17 |
| 5 | 2.92 | 0.0068 | 0.0507 | 0.1129 | 0.0003 | 3.12 |
| 6 | 3.24 | 0.0048 | 0.0366 | 0.0817 | 0.0003 | 4.31 |
| 7 | 3.29 | 0.0041 | 0.0291 | 0.0647 | 0.0005 | 5.37 |
| 8 | 3.32 | 0.0055 | 0.0398 | 0.0885 | 0.0004 | 3.96 |
| 9 | 3.37 | 0.0043 | 0.0322 | 0.0718 | 0.0009 | 4.81 |
| 10 | 4.11 | 0.0112 | 0.0751 | 0.1654 | 0.0003 | 2.11 |
| 11 | 4.14 | 0.0109 | 0.0768 | 0.1699 | 0.0005 | 2.06 |
| 12 | 4.16 | 0.0088 | 0.0615 | 0.1363 | 0.0001 | 2.58 |
| 13 | 4.34 | 0.0099 | 0.0676 | 0.1492 | 0.0002 | 2.35 |
| 14 | 4.59 | 0.0106 | 0.0687 | 0.1508 | 0.0004 | 2.30 |
| 15 | 4.64 | 0.0117 | 0.0753 | 0.1651 | 0.0004 | 2.10 |
| 16 | 4.86 | 0.0096 | 0.0620 | 0.1362 | 0.0009 | 2.53 |
| 17 | 4.91 | 0.0110 | 0.0705 | 0.1544 | 0.0012 | 2.22 |
| 18 | 5.54 | 0.0108 | 0.0645 | 0.1402 | 0.0002 | 2.46 |
| 19 | 5.65 | 0.0144 | 0.0819 | 0.1773 | 0.0010 | 1.92 |
| 20 | 5.84 | 0.0113 | 0.0626 | 0.1351 | 0.0014 | 2.49 |
| 21 | 5.98 | 0.0159 | 0.0845 | 0.1814 | 0.0013 | 1.85 |
| 22 | 6.00 | 0.0111 | 0.0589 | 0.1267 | 0.0016 | 2.63 |
| 23 | 6.03 | 0.0184 | 0.0947 | 0.2031 | 0.0047 | 1.60 |
| 24 | 6.11 | 0.0130 | 0.0747 | 0.1620 | 0.0017 | 2.08 |
| 25 | 6.12 | 0.0137 | 0.0729 | 0.1564 | 0.0007 | 2.16 |
| 26 | 6.33 | 0.0156 | 0.0793 | 0.1697 | 0.0022 | 1.95 |
| 27 | 6.35 | 0.0177 | 0.0931 | 0.2000 | 0.0022 | 1.67 |
| 28 | 6.41 | 0.0185 | 0.1008 | 0.2175 | 0.0023 | 1.54 |
| 29 | 6.41 | 0.0183 | 0.0972 | 0.2090 | 0.0022 | 1.60 |
| 30 | 6.42 | 0.0259 | 0.1400 | 0.3023 | 0.0043 | 1.10 |
| 31 | 6.46 | 0.0160 | 0.0865 | 0.1863 | 0.0037 | 1.77 |
| 32 | 6.58 | 0.0138 | 0.0699 | 0.1497 | 0.0033 | 2.17 |
| 33 | 6.68 | 0.0192 | 0.1007 | 0.2166 | 0.0058 | 1.49 |
| 34 | 6.79 | 0.0268 | 0.1352 | 0.2897 | 0.0138 | 1.07 |
| 35 | 6.81 | 0.0200 | 0.1024 | 0.2194 | 0.0052 | 1.48 |
| 36 | 6.89 | 0.0248 | 0.1246 | 0.2668 | 0.0047 | 1.23 |
| 37 | 7.02 | 0.0229 | 0.1129 | 0.2411 | 0.0074 | 1.32 |
| 38 | 7.13 | 0.0243 | 0.1173 | 0.2499 | 0.0097 | 1.25 |
| 39 | 7.43 | 0.0226 | 0.1120 | 0.2393 | 0.0208 | 1.20 |
| 40 | 7.49 | 0.0243 | 0.1084 | 0.2289 | 0.0056 | 1.40 |
| 41 | 7.53 | 0.0350 | 0.1551 | 0.3274 | 0.0116 | 0.955 |
| 42 | 7.58 | 0.0331 | 0.1379 | 0.2890 | 0.0199 | 1.01 |
| 43 | 7.62 | 0.0300 | 0.1300 | 0.2737 | 0.0092 | 1.14 |
| 44 | 7.77 | 0.0285 | 0.1156 | 0.2417 | 0.0100 | 1.27 |
| 45 | 7.90 | 0.0214 | 0.0802 | 0.1662 | 0.0127 | 1.71 |
| 46 | 8.00 | 0.0152 | 0.0607 | 0.1266 | 0.0055 | 2.40 |
| 47 | 8.08 | 0.0233 | 0.0897 | 0.1865 | 0.0141 | 1.53 |
| 48 | 8.21 | 0.0215 | 0.0829 | 0.1723 | 0.0147 | 1.63 |
| 49 | 8.40 | 0.0240 | 0.0813 | 0.1664 | 0.0094 | 1.75 |
| 50 | 8.47 | 0.0234 | 0.0827 | 0.1703 | 0.0278 | 1.44 |
| 51 | 8.54 | 0.0256 | 0.0907 | 0.1867 | 0.0213 | 1.42 |
| 52 | 8.78 | 0.0225 | 0.0715 | 0.1455 | 0.0156 | 1.83 |
| 53 | 8.86 | 0.0231 | 0.0740 | 0.1505 | 0.0091 | 1.92 |
| 54 | 8.87 | 0.0303 | 0.0959 | 0.1951 | 0.0253 | 1.31 |
| 55 | 8.96 | 0.0196 | 0.0560 | 0.1122 | 0.0095 | 2.43 |
| 56 | 9.06 | 0.0280 | 0.0828 | 0.1668 | 0.0316 | 1.39 |
| 57 | 9.11 | 0.0274 | 0.0831 | 0.1680 | 0.0223 | 1.51 |
| 58 | 9.15 | 0.0204 | 0.0581 | 0.1163 | 0.0110 | 2.30 |
| 59 | 9.19 | 0.0257 | 0.0726 | 0.1453 | 0.0204 | 1.71 |
| 60 | 9.24 | 0.0340 | 0.0982 | 0.1972 | 0.0410 | 1.14 |
| 61 | 9.37 | 0.0324 | 0.0934 | 0.1874 | 0.0180 | 1.43 |
| 62 | 9.55 | 0.0389 | 0.1083 | 0.2164 | 0.0183 | 1.26 |
| 63 | 9.58 | 0.0223 | 0.0613 | 0.1220 | 0.0180 | 2.01 |
| 64 | 9.65 | 0.0346 | 0.0972 | 0.1946 | 0.0238 | 1.31 |
| 65 | 9.76 | 0.0497 | 0.1240 | 0.2433 | 0.0552 | 0.889 |
| 66 | 9.86 | 0.0747 | 0.1777 | 0.3465 | 0.0672 | 0.650 |
| 67 | 9.97 | 0.0257 | 0.0637 | 0.1249 | 0.0042 | 2.35 |
| 68 | 10.06 | 0.0512 | 0.1265 | 0.2479 | 0.0387 | 0.963 |
| 69 | 10.07 | 0.0418 | 0.1026 | 0.2009 | 0.0352 | 1.16 |
| 70 | 10.12 | 0.0518 | 0.1220 | 0.2374 | 0.0288 | 1.06 |
| 71 | 10.17 | 0.0439 | 0.1070 | 0.2094 | 0.0157 | 1.30 |
| 72 | 10.26 | 0.0633 | 0.1494 | 0.2905 | 0.0439 | 0.824 |
| 73 | 10.32 | 0.0621 | 0.1466 | 0.2851 | 0.1163 | 0.605 |
| 74 | 10.44 | 0.0430 | 0.1031 | 0.2012 | 0.0303 | 1.19 |
| 75 | 10.46 | 0.0680 | 0.1567 | 0.3038 | 0.0568 | 0.745 |
| 76 | 10.59 | 0.0825 | 0.1845 | 0.3559 | 0.0354 | 0.724 |
| 77 | 10.68 | 0.0449 | 0.1016 | 0.1963 | 0.0334 | 1.18 |
| 78 | 10.72 | 0.0660 | 0.1517 | 0.2939 | 0.0347 | 0.854 |
| 79 | 10.75 | 0.0582 | 0.1358 | 0.2638 | 0.0148 | 1.06 |
| 80 | 10.91 | 0.0817 | 0.1820 | 0.3507 | 0.0658 | 0.642 |
| 81 | 10.95 | 0.0557 | 0.1230 | 0.2368 | 0.2293 | 0.452 |
| 82 | 11.04 | 0.0590 | 0.1318 | 0.2540 | 0.0715 | 0.783 |
| 83 | 11.16 | 0.0747 | 0.1647 | 0.3168 | 0.0304 | 0.816 |
| 84 | 11.18 | 0.0659 | 0.1448 | 0.2783 | 0.0996 | 0.651 |
| 85 | 11.19 | 0.0765 | 0.1697 | 0.3268 | 0.0280 | 0.805 |
| 86 | 11.33 | 0.0710 | 0.1556 | 0.2990 | 0.1427 | 0.534 |
| 87 | 11.46 | 0.0840 | 0.1837 | 0.3528 | 0.0181 | 0.789 |
| 88 | 11.55 | 0.0628 | 0.1369 | 0.2627 | 0.0657 | 0.786 |
| 89 | 11.59 | 0.0622 | 0.1357 | 0.2604 | 0.0869 | 0.715 |
| 90 | 11.64 | 0.0586 | 0.1261 | 0.2415 | 0.0645 | 0.835 |
| 91 | 11.66 | 0.0772 | 0.1677 | 0.3216 | 0.0665 | 0.680 |
| 92 | 11.75 | 0.0663 | 0.1425 | 0.2728 | 0.0941 | 0.673 |
| 93 | 11.99 | 0.0831 | 0.1774 | 0.3392 | 0.1077 | 0.558 |
| 94 | 12.11 | 0.0682 | 0.1445 | 0.2759 | 0.0502 | 0.817 |
| 95 | 12.22 | 0.0909 | 0.1921 | 0.3667 | 0.1010 | 0.543 |
| 96 | 12.26 | 0.0810 | 0.1691 | 0.3221 | 0.0447 | 0.744 |
| 97 | 12.33 | 0.0776 | 0.1635 | 0.3118 | 0.0631 | 0.702 |
| 98 | 12.39 | 0.0878 | 0.1828 | 0.3481 | 0.0505 | 0.682 |
| 99 | 12.44 | 0.0613 | 0.1278 | 0.2433 | 0.0593 | 0.851 |
| 100 | 12.50 | 0.0769 | 0.1594 | 0.3033 | 0.0497 | 0.761 |
| 101 | 12.59 | 0.0674 | 0.1389 | 0.2640 | 0.0543 | 0.824 |
| 102 | 12.70 | 0.0844 | 0.1728 | 0.3280 | 0.0509 | 0.712 |
| 103 | 12.79 | 0.1233 | 0.2523 | 0.4788 | 0.0433 | 0.538 |
| 104 | 13.03 | 0.0786 | 0.1574 | 0.2976 | 0.0204 | 0.895 |
| 105 | 13.12 | 0.0948 | 0.1911 | 0.3615 | 0.0667 | 0.618 |
| 106 | 13.54 | 0.1800 | 0.3526 | 0.6638 | 0.0736 | 0.373 |
| 107 | 13.55 | 0.1288 | 0.2531 | 0.4766 | 0.0321 | 0.558 |
| 108 | 13.85 | 0.1865 | 0.3607 | 0.6772 | 0.0003 | 0.441 |

Over the whole mesh at 300 K, with the branches numbered by frequency and the means weighted by heat capacity:

| Branch | Mean THz | Heat capacity (kJ/(m³ K)) | Mean speed (km/s) | Mean width (THz) | Particle conductivity (mW/(m K)) |
| --- | --- | --- | --- | --- | --- |
| 1 | 2.20 | 23.0 | 2.430 | 0.0273 | 648.6 |
| 2 | 2.28 | 23.0 | 2.513 | 0.0243 | 924.2 |
| 3 | 2.67 | 22.9 | 2.116 | 0.0295 | 743.2 |
| 4 | 2.86 | 23.1 | 1.172 | 0.0325 | 96.5 |
| 5 | 3.04 | 23.0 | 1.529 | 0.0343 | 142.5 |
| 6 | 3.15 | 23.0 | 1.211 | 0.0350 | 100.0 |
| 7 | 3.36 | 22.9 | 1.037 | 0.0401 | 59.7 |
| 8 | 3.55 | 22.9 | 0.708 | 0.0433 | 23.3 |
| 9 | 3.69 | 22.8 | 0.938 | 0.0412 | 46.6 |
| 10 | 4.01 | 22.7 | 0.442 | 0.0544 | 5.9 |
| 11 | 4.08 | 22.7 | 0.416 | 0.0553 | 7.2 |
| 12 | 4.22 | 22.6 | 0.439 | 0.0555 | 7.8 |
| 13 | 4.34 | 22.6 | 0.470 | 0.0551 | 6.6 |
| 14 | 4.49 | 22.5 | 0.637 | 0.0569 | 13.3 |
| 15 | 4.59 | 22.4 | 0.993 | 0.0557 | 41.8 |
| 16 | 4.76 | 22.4 | 0.616 | 0.0606 | 10.5 |
| 17 | 4.87 | 22.3 | 0.581 | 0.0681 | 7.7 |
| 18 | 5.14 | 22.2 | 0.917 | 0.0612 | 21.8 |
| 19 | 5.33 | 22.1 | 0.729 | 0.0615 | 13.3 |
| 20 | 5.48 | 22.0 | 0.650 | 0.0596 | 11.1 |
| 21 | 5.60 | 22.0 | 0.715 | 0.0626 | 14.4 |
| 22 | 5.71 | 21.9 | 0.682 | 0.0646 | 12.4 |
| 23 | 5.80 | 21.9 | 0.598 | 0.0728 | 7.6 |
| 24 | 5.89 | 21.8 | 0.580 | 0.0726 | 8.4 |
| 25 | 6.02 | 21.7 | 0.497 | 0.0820 | 5.9 |
| 26 | 6.14 | 21.7 | 0.436 | 0.0868 | 3.5 |
| 27 | 6.30 | 21.6 | 0.377 | 0.0810 | 2.8 |
| 28 | 6.42 | 21.5 | 0.305 | 0.0890 | 1.7 |
| 29 | 6.52 | 21.5 | 0.281 | 0.0902 | 1.3 |
| 30 | 6.59 | 21.4 | 0.309 | 0.0867 | 1.8 |
| 31 | 6.77 | 21.3 | 0.674 | 0.0958 | 7.1 |
| 32 | 6.90 | 21.2 | 0.743 | 0.0971 | 9.2 |
| 33 | 7.01 | 21.2 | 0.938 | 0.1049 | 13.6 |
| 34 | 7.14 | 21.1 | 0.927 | 0.1191 | 10.0 |
| 35 | 7.24 | 21.0 | 0.971 | 0.1230 | 10.1 |
| 36 | 7.34 | 21.0 | 0.803 | 0.1287 | 6.8 |
| 37 | 7.41 | 20.9 | 0.787 | 0.1221 | 7.0 |
| 38 | 7.49 | 20.9 | 0.790 | 0.1257 | 6.9 |
| 39 | 7.57 | 20.8 | 0.776 | 0.1269 | 6.7 |
| 40 | 7.68 | 20.7 | 0.729 | 0.1285 | 6.2 |
| 41 | 7.79 | 20.7 | 0.677 | 0.1214 | 5.2 |
| 42 | 7.89 | 20.6 | 0.577 | 0.1114 | 4.1 |
| 43 | 7.96 | 20.5 | 0.547 | 0.1140 | 3.6 |
| 44 | 8.05 | 20.5 | 0.540 | 0.1111 | 3.9 |
| 45 | 8.12 | 20.4 | 0.514 | 0.1045 | 3.7 |
| 46 | 8.22 | 20.4 | 0.553 | 0.1091 | 3.9 |
| 47 | 8.30 | 20.3 | 0.489 | 0.1050 | 3.2 |
| 48 | 8.37 | 20.3 | 0.452 | 0.1071 | 2.8 |
| 49 | 8.46 | 20.2 | 0.467 | 0.1058 | 2.8 |
| 50 | 8.55 | 20.1 | 0.519 | 0.1079 | 3.7 |
| 51 | 8.64 | 20.1 | 0.428 | 0.1072 | 2.5 |
| 52 | 8.74 | 20.0 | 0.427 | 0.1046 | 2.5 |
| 53 | 8.83 | 19.9 | 0.431 | 0.1033 | 2.4 |
| 54 | 8.91 | 19.9 | 0.395 | 0.1105 | 2.0 |
| 55 | 8.99 | 19.8 | 0.400 | 0.1067 | 2.1 |
| 56 | 9.06 | 19.8 | 0.296 | 0.1100 | 1.2 |
| 57 | 9.13 | 19.7 | 0.337 | 0.1153 | 1.4 |
| 58 | 9.20 | 19.7 | 0.386 | 0.1153 | 1.9 |
| 59 | 9.29 | 19.6 | 0.339 | 0.1212 | 1.3 |
| 60 | 9.37 | 19.5 | 0.513 | 0.1280 | 2.7 |
| 61 | 9.46 | 19.5 | 0.461 | 0.1288 | 2.3 |
| 62 | 9.55 | 19.4 | 0.587 | 0.1268 | 3.7 |
| 63 | 9.62 | 19.3 | 0.472 | 0.1305 | 2.3 |
| 64 | 9.70 | 19.3 | 0.438 | 0.1362 | 2.0 |
| 65 | 9.77 | 19.2 | 0.319 | 0.1457 | 1.0 |
| 66 | 9.86 | 19.2 | 0.338 | 0.1391 | 1.2 |
| 67 | 9.94 | 19.1 | 0.311 | 0.1564 | 0.9 |
| 68 | 10.01 | 19.0 | 0.296 | 0.1734 | 0.7 |
| 69 | 10.07 | 19.0 | 0.312 | 0.1659 | 0.8 |
| 70 | 10.14 | 18.9 | 0.293 | 0.1708 | 0.7 |
| 71 | 10.20 | 18.9 | 0.298 | 0.1922 | 0.6 |
| 72 | 10.26 | 18.8 | 0.289 | 0.1953 | 0.6 |
| 73 | 10.32 | 18.8 | 0.241 | 0.1891 | 0.4 |
| 74 | 10.39 | 18.7 | 0.269 | 0.1799 | 0.5 |
| 75 | 10.45 | 18.7 | 0.334 | 0.1948 | 0.8 |
| 76 | 10.50 | 18.7 | 0.371 | 0.1985 | 0.8 |
| 77 | 10.58 | 18.6 | 0.356 | 0.1759 | 1.0 |
| 78 | 10.67 | 18.5 | 0.377 | 0.1842 | 1.1 |
| 79 | 10.76 | 18.4 | 0.335 | 0.1941 | 0.8 |
| 80 | 10.84 | 18.4 | 0.352 | 0.2048 | 0.8 |
| 81 | 10.90 | 18.3 | 0.335 | 0.2382 | 0.7 |
| 82 | 10.97 | 18.3 | 0.329 | 0.2651 | 0.7 |
| 83 | 11.03 | 18.2 | 0.309 | 0.2530 | 0.5 |
| 84 | 11.09 | 18.2 | 0.323 | 0.2558 | 0.6 |
| 85 | 11.17 | 18.1 | 0.380 | 0.2324 | 0.8 |
| 86 | 11.23 | 18.1 | 0.311 | 0.2578 | 0.5 |
| 87 | 11.33 | 18.0 | 0.353 | 0.2170 | 0.7 |
| 88 | 11.42 | 17.9 | 0.447 | 0.2115 | 1.2 |
| 89 | 11.48 | 17.9 | 0.425 | 0.2146 | 1.1 |
| 90 | 11.56 | 17.8 | 0.407 | 0.2209 | 1.0 |
| 91 | 11.63 | 17.7 | 0.425 | 0.2168 | 1.0 |
| 92 | 11.72 | 17.7 | 0.518 | 0.2198 | 1.5 |
| 93 | 11.83 | 17.6 | 0.554 | 0.2192 | 1.7 |
| 94 | 11.90 | 17.5 | 0.498 | 0.2280 | 1.3 |
| 95 | 11.98 | 17.4 | 0.531 | 0.2272 | 1.4 |
| 96 | 12.06 | 17.4 | 0.564 | 0.2284 | 1.7 |
| 97 | 12.15 | 17.3 | 0.507 | 0.2348 | 1.3 |
| 98 | 12.25 | 17.2 | 0.386 | 0.2400 | 0.7 |
| 99 | 12.32 | 17.2 | 0.364 | 0.2306 | 0.7 |
| 100 | 12.41 | 17.1 | 0.334 | 0.2248 | 0.6 |
| 101 | 12.54 | 17.0 | 0.290 | 0.2616 | 0.4 |
| 102 | 12.64 | 16.9 | 0.340 | 0.2379 | 0.6 |
| 103 | 12.75 | 16.8 | 0.422 | 0.2370 | 0.8 |
| 104 | 12.94 | 16.6 | 0.533 | 0.2276 | 1.3 |
| 105 | 13.07 | 16.5 | 0.657 | 0.2669 | 1.8 |
| 106 | 13.27 | 16.3 | 0.571 | 0.3165 | 1.1 |
| 107 | 13.39 | 16.2 | 0.388 | 0.4064 | 0.5 |
| 108 | 13.52 | 16.1 | 0.618 | 0.3377 | 1.5 |

The heat capacity comes to 2.15 MJ/(m³ K), and the last column to 3.18 W/(m K). The mean mode moves at 0.59 km/s and has a width of 0.14 THz, against a mean spacing between branches of 13.84/108 = 0.13 THz. Weighted by the particle conductivity, the median speed is 3.72 km/s, the median lifetime 11 ps and the median mean free path 43 nm.

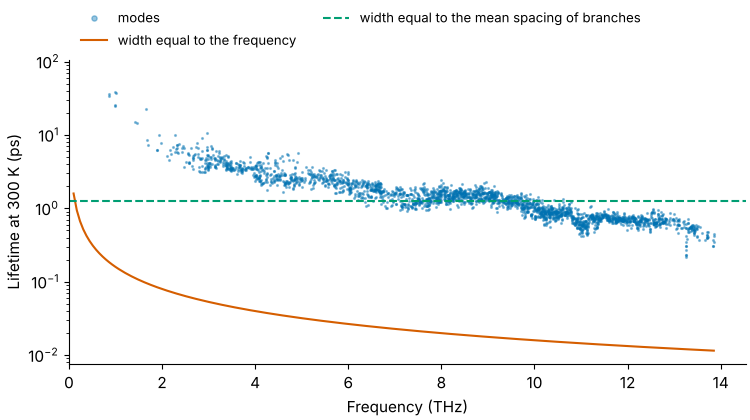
The lifetimes at 300 K of 2,500 modes of F1, picked at random from the mesh's distinct wave vectors. Modes below the dashed line overlap their neighbours, as do some above it where branches crowd. Below the solid line a mode would hardly oscillate, and none of those drawn lies there.

### The conductivity

Conductivities are in W/(m K). x, y and z are the Cartesian axes in which the conventional cell's unit vectors are a = (1.000, 0.000, 0.000), b = (0.000, 1.000, 0.000), c = (−0.446, 0.000, 0.895).

| T (K) | xx | yy | zz | yz | xz | xy | Mean as particles | Mean between branches | Mean in total | Width ÷ frequency, capped at 100%, mean by heat capacity |
| --- | --- | --- | --- | --- | --- | --- | --- | --- | --- | --- |
| 50 | 185.060 | 124.136 | 210.820 | 0.000 | −15.308 | 0.000 | 173.327 | 0.011 | 173.338 | 0.0% |
| 100 | 22.250 | 14.554 | 28.101 | 0.000 | −3.688 | 0.000 | 21.493 | 0.141 | 21.635 | 0.3% |
| 150 | 9.287 | 6.124 | 12.211 | 0.000 | −1.863 | 0.000 | 8.909 | 0.299 | 9.208 | 0.6% |
| 200 | 5.897 | 3.983 | 7.876 | 0.000 | −1.263 | 0.000 | 5.512 | 0.406 | 5.919 | 0.8% |
| 300 | 3.636 | 2.590 | 4.889 | 0.000 | −0.796 | 0.000 | 3.183 | 0.522 | 3.705 | 1.3% |
| 400 | 2.767 | 2.061 | 3.710 | 0.000 | −0.596 | 0.000 | 2.271 | 0.575 | 2.846 | 1.7% |
| 500 | 2.299 | 1.771 | 3.066 | 0.000 | −0.484 | 0.000 | 1.776 | 0.602 | 2.379 | 2.1% |
| 600 | 2.001 | 1.583 | 2.653 | 0.000 | −0.411 | 0.000 | 1.463 | 0.617 | 2.079 | 2.6% |
| 750 | 1.712 | 1.394 | 2.250 | 0.000 | −0.339 | 0.000 | 1.160 | 0.626 | 1.785 | 3.2% |
| 900 | 1.521 | 1.264 | 1.983 | 0.000 | −0.291 | 0.000 | 0.962 | 0.628 | 1.589 | 3.9% |

At 300 K the principal values are 2.59, 3.25 and 5.27, and the terms between branches give 14% of the mean. From 300 to 600 K the mean goes as T to the power −0.83, where particles with a classical heat capacity would give −1. The value at 50 K hangs on few modes, and is the least sure.

With the heat capacity C, the mean conductivity gives the diffusivity κ/C, which sets how fast a change of temperature spreads, and the effusivity √(κC), which sets how much heat a surface takes up.

| T (K) | κ (W/(m K)) | C (MJ/(m³ K)) | Diffusivity (mm²/s) | Effusivity (W √s/(m² K)) |
| --- | --- | --- | --- | --- |
| 100 | 21.6 | 0.856 | 25.3 | 4300 |
| 300 | 3.70 | 2.15 | 1.72 | 2820 |
| 600 | 2.08 | 2.43 | 0.856 | 2250 |

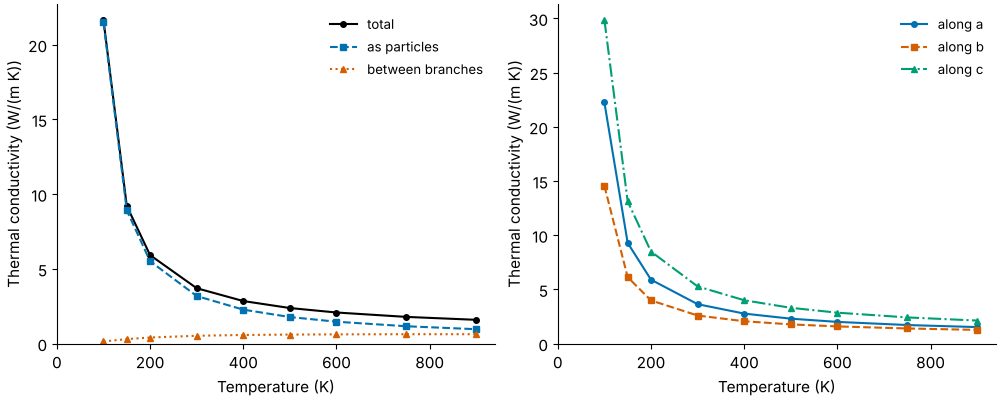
The lattice's thermal conductivity of F1, from the first run (on a mesh, with Lorentzian lines), as the mean over directions with its two parts (left), and in total along the conventional cell's axes (right).

### Which phonons carry it

| Frequency (THz) | Particle conductivity at 300 K (mW/(m K)) |
| --- | --- |
| 0.00 to 0.69 | 0.0 |
| 0.69 to 1.39 | 569.4 |
| 1.39 to 2.08 | 1153.4 |
| 2.08 to 2.77 | 640.0 |
| 2.77 to 3.46 | 360.8 |
| 3.46 to 4.16 | 75.8 |
| 4.16 to 4.85 | 80.2 |
| 4.85 to 5.54 | 59.9 |
| 5.54 to 6.23 | 44.9 |
| 6.23 to 6.93 | 22.2 |
| 6.93 to 7.62 | 60.0 |
| 7.62 to 8.31 | 34.2 |
| 8.31 to 9.00 | 22.5 |
| 9.00 to 9.70 | 17.9 |
| 9.70 to 10.39 | 8.5 |
| 10.39 to 11.08 | 7.8 |
| 11.08 to 11.78 | 8.4 |
| 11.78 to 12.47 | 8.9 |
| 12.47 to 13.16 | 4.7 |
| 13.16 to 13.85 | 3.3 |

| Mean free path up to (nm) | Share of the particle conductivity |
| --- | --- |
| 0.48 | 0.9% |
| 0.96 | 2.7% |
| 1.9 | 6.9% |
| 3.9 | 11.3% |
| 7.7 | 16.7% |
| 15 | 27.3% |
| 31 | 37.0% |
| 62 | 61.3% |
| 124 | 79.7% |

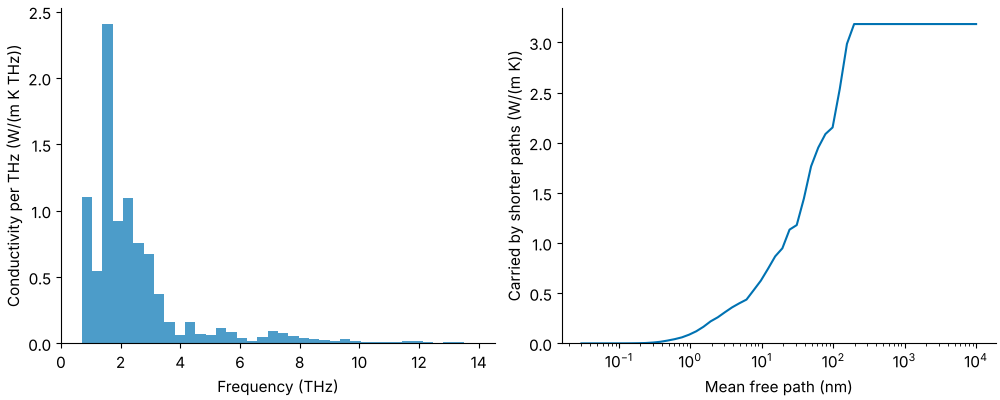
Which phonons of F1 carry the particle part of the conductivity at 300 K, by frequency (left) and accumulated over mean free path (right). Half of it comes from under 1.9 THz, and half from paths shorter than 43 nm.

Walls a distance L apart add a rate of about v/L to each mode. This is the mean conductivity with them, taking the terms between branches as unchanged, beside that of an isotopically pure crystal.

| T (K) | Large crystal | L = 10 nm | L = 30 nm | L = 100 nm | L = 1,000 nm | No isotopes |
| --- | --- | --- | --- | --- | --- | --- |
| 100 | 21.6 | 1.37 | 2.83 | 5.75 | 14.8 | 22.2 |
| 300 | 3.70 | 1.44 | 2.00 | 2.70 | 3.53 | 3.75 |
| 600 | 2.08 | 1.24 | 1.53 | 1.81 | 2.04 | 2.09 |

### Convergence

At 300 K, as means over directions in W/(m K):

| Run | Wave vectors | Range of the constants (Å) | As particles | Between branches | Total |
| --- | --- | --- | --- | --- | --- |
| Main | 128 | 5.58 | 3.183 | 0.522 | 3.705 |
| Coarser mesh | 72 | 5.58 | 2.864 | 0.502 | 3.367 |
| Coarser mesh and shorter range | 72 | 4.46 | 2.868 | 0.503 | 3.372 |

The bar below also uses the test against r²SCAN+rVV10 that was made for the thermal expansion, in which the potential's harmonic forces were 1.01 times DFT's, and its anharmonic ones 0.95 times.

The runs' differences give an error bar on the mean at 300 K. Where the finer mesh gives more, what a mesh misses is taken to go as its spacing. The particle part goes as the harmonic constants to the power 3.5, over the square of the cubic ones, and the coherence roughly as the root of the harmonic ones. Scaling each set to match DFT's forces gives the last two rows.

| Source | Arithmetic | Change (W/(m K)) |
| --- | --- | --- |
| Mesh, carried on to an endless one | (3.705 − 3.367)/(∛(128/72) − 1) | 1.599 |
| Range of the constants | 3.372 − 3.367 | 0.005 |
| The potential against DFT, in the particle part | 3.183 × (0.95²/1.01^3.5 − 1) | −0.409 |
| The potential against DFT, in the coherence | 0.522 × (1/√1.01 − 1) | −0.003 |

The root of the sum of their squares is 1.650 W/(m K).

A finite mesh misses the longest sound waves, and relaxation times treat collisions that keep the crystal momentum as if they resisted the flow. Both tend to make the value too low, and leaving out four-phonon scattering and defects makes it too high.

## The polymorph's values

At 300 K the mean is 3.7 ± 1.7 W/(m K). That bar is the mean's alone, and covers the mesh and the range of the third-order constants, and the potential's difference from DFT. It doesn't cover the harmonic supercell's size, four-phonon scattering, the shift of frequencies with temperature or defects, which may matter more.

At 300 K F1 conducts 3.64, 2.59 and 5.27 W/(m K) along its conventional axes a, b and c. Half of its particle part comes from mean free paths under 43 nm, and grains of 30 nm would bring the mean down to 2.00 W/(m K).

The potential has no spins, so magnetic order, its heat capacity and its coupling to the lattice are left out. No separate long-range electric term is added to the phonons, so the splitting of longitudinal from transverse optical modes is missing at Γ and rough near it. The values are for a perfect crystal, and assume that the phase survives at each temperature.


